# The orderings of NaZn6Cu6Ag5I24 on framework F2

The nominal charges in NaZn6Cu6Ag5I24 are Na +1, Zn +2, Cu +1, Ag +1 and I -1. This lists ways in which its elements can be arranged on one framework, each relaxed, atoms and cell together. These energies come from a learned interatomic potential, not from DFT, and are for static structures at zero pressure.

Framework F2 was taken from state S3. In its cell of 42 atoms, Na, Cu, Zn and Ag share sites, which gives 102918816 arrangements. With the shared sites taken as alike it has space group I-42m, and 12 symmetry operations map the cell on itself. 1748 distinct ones were relaxed. A lattice cluster expansion proposed most of them, by importance sampling, but every energy is the potential's own. In 5 the atoms left the framework as they relaxed.

The mean cell, in Å and degrees: a 11.455, b 11.441, c 12.228, α 105.4, β 105.5, γ 106.6
Its other atoms, in fractional coordinates:
I 0.282 0.453 0.304
I 0.456 0.282 0.063
I 0.220 0.047 0.186
I 0.379 0.886 0.447
I 0.616 0.124 0.303
I 0.793 0.948 0.065
I 0.551 0.712 0.184
I 0.709 0.549 0.446
I 0.950 0.791 0.302
I 0.126 0.617 0.066
I 0.886 0.379 0.182
I 0.048 0.220 0.447
I 0.285 0.458 0.806
I 0.457 0.285 0.565
I 0.220 0.046 0.684
I 0.380 0.885 0.948
I 0.615 0.123 0.804
I 0.791 0.948 0.563
I 0.554 0.710 0.686
I 0.709 0.551 0.945
I 0.952 0.795 0.805
I 0.124 0.617 0.568
I 0.884 0.377 0.681
I 0.049 0.220 0.947
The shared sites:
1 0.500 0.499 0.249
2 0.251 0.249 0.376
3 0.584 0.918 0.375
4 0.918 0.584 0.376
5 0.170 0.838 0.754
6 0.501 0.503 0.752
7 0.836 0.168 0.751
8 0.002 0.003 0.000
9 0.334 0.668 0.000
10 0.667 0.332 0.998
11 0.002 0.000 0.500
12 0.334 0.665 0.502
13 0.667 0.332 0.499
14 0.169 0.834 0.250
15 0.836 0.167 0.249
16 0.250 0.250 0.873
17 0.586 0.917 0.876
18 0.918 0.585 0.874

Each line gives the elements on the shared sites in that order, the space group before relaxing if it isn't P1, the number of arrangements that symmetry makes the same as this one, the relaxed volume in Å³/atom, and the energy in meV per atom above the lowest state of NaZn6Cu6Ag5I24 that the search found. These are the 100 lowest of the 1748, in no order.

Ag Cu Cu Cu Cu Cu Ag Zn Zn Zn Zn Zn Zn Ag Ag Cu Na Ag, ×12, 32.57, +1.4
Zn Cu Cu Ag Zn Zn Zn Ag Cu Cu Ag Na Ag Zn Zn Cu Cu Ag, ×12, 32.59, +0.9
Ag Cu Ag Cu Cu Cu Cu Zn Zn Zn Zn Zn Zn Na Ag Cu Ag Ag, ×12, 32.58, +0.5
Zn Ag Cu Cu Zn Zn Zn Cu Na Ag Cu Ag Cu Zn Zn Ag Ag Cu, ×12, 32.56, +1.2
Zn Cu Cu Ag Zn Zn Zn Ag Ag Ag Cu Cu Cu Zn Zn Ag Cu Na, ×12, 32.55, +1.3
Zn Cu Cu Ag Zn Zn Zn Cu Cu Ag Ag Ag Na Zn Zn Cu Ag Cu, ×12, 32.62, +1.1
Na Ag Ag Ag Cu Ag Cu Zn Zn Zn Zn Zn Zn Cu Ag Cu Cu Cu, ×12, 32.55, +1.1
Cu Cu Ag Cu Ag Ag Na Zn Zn Zn Zn Zn Zn Cu Ag Cu Cu Ag, ×12, 32.62, +0.8
Zn Cu Na Cu Zn Zn Zn Ag Ag Ag Cu Cu Ag Zn Zn Cu Ag Cu, ×12, 32.58, +1.3
Ag Ag Cu Cu Cu Ag Ag Zn Zn Zn Zn Zn Zn Cu Na Ag Cu Cu, ×12, 32.63, +1.2
Cu Ag Cu Cu Ag Cu Na Zn Zn Zn Zn Zn Zn Ag Cu Ag Ag Cu, ×12, 32.54, +1.3
Ag Cu Cu Ag Cu Ag Ag Zn Zn Zn Zn Zn Zn Ag Na Cu Cu Cu, ×12, 32.67, +0.7
Ag Ag Cu Ag Cu Na Ag Zn Zn Zn Zn Zn Zn Cu Ag Cu Cu Cu, ×12, 32.61, +1.3
Na Cu Cu Cu Cu Cu Ag Zn Zn Zn Zn Zn Zn Ag Ag Ag Ag Cu, ×12, 32.60, +0.9
Na Cu Cu Cu Cu Cu Cu Zn Zn Zn Zn Zn Zn Ag Ag Ag Ag Ag, ×12, 32.54, +0.1
Zn Cu Cu Ag Zn Zn Zn Cu Cu Ag Ag Ag Na Zn Zn Ag Cu Cu, ×12, 32.64, +1.0
Zn Cu Cu Ag Zn Zn Zn Cu Ag Ag Na Ag Ag Zn Zn Cu Cu Cu, ×12, 32.67, +1.2
Na Cu Cu Cu Ag Cu Cu Zn Zn Zn Zn Zn Zn Ag Ag Ag Ag Cu, ×12, 32.59, +1.1
Zn Ag Cu Cu Zn Zn Zn Na Ag Ag Ag Cu Cu Zn Zn Cu Cu Ag, ×12, 32.63, +0.8
Ag Cu Ag Ag Cu Na Ag Zn Zn Zn Zn Zn Zn Cu Cu Cu Cu Ag, ×12, 32.54, +1.1
Cu Ag Cu Cu Ag Cu Ag Zn Zn Zn Zn Zn Zn Ag Na Cu Cu Ag, ×12, 32.60, +1.2
Na Ag Cu Cu Ag Ag Cu Zn Zn Zn Zn Zn Zn Ag Cu Cu Ag Cu, ×12, 32.61, +1.3
Cu Cu Ag Cu Ag Na Ag Zn Zn Zn Zn Zn Zn Cu Ag Ag Cu Cu, ×12, 32.61, +1.1
Zn Ag Ag Cu Zn Zn Zn Cu Cu Ag Cu Cu Na Zn Zn Ag Ag Cu, ×12, 32.53, +1.3
Zn Cu Ag Cu Zn Zn Zn Ag Cu Cu Na Cu Ag Zn Zn Cu Ag Ag, ×12, 32.56, +1.0
Zn Cu Ag Ag Zn Zn Zn Cu Ag Cu Ag Na Ag Zn Zn Cu Cu Cu, ×12, 32.62, +0.7
Ag Ag Ag Cu Ag Na Ag Zn Zn Zn Zn Zn Zn Cu Cu Cu Cu Cu, ×12, 32.61, +0.6
Na Cu Ag Cu Cu Cu Cu Zn Zn Zn Zn Zn Zn Ag Ag Ag Ag Cu, ×12, 32.57, +0.6
Zn Cu Ag Cu Zn Zn Zn Ag Na Ag Cu Cu Cu Zn Zn Ag Cu Ag, ×12, 32.57, +1.0
Zn Cu Ag Cu Zn Zn Zn Ag Cu Ag Ag Ag Na Zn Zn Cu Cu Cu, ×12, 32.67, +0.6
Zn Cu Cu Ag Zn Zn Zn Na Ag Ag Ag Cu Cu Zn Zn Cu Cu Ag, ×12, 32.62, +0.4
Zn Cu Cu Cu Zn Zn Zn Cu Ag Cu Ag Ag Ag Zn Zn Ag Cu Na, ×12, 32.55, +1.3
Zn Cu Cu Cu Zn Zn Zn Ag Cu Na Ag Ag Ag Zn Zn Cu Ag Cu, ×12, 32.66, +1.3
Ag Ag Cu Cu Cu Cu Cu Zn Zn Zn Zn Zn Zn Na Ag Cu Ag Ag, ×12, 32.58, +0.9
Zn Cu Ag Ag Zn Zn Zn Ag Na Cu Cu Ag Cu Zn Zn Cu Cu Ag, ×12, 32.57, +1.2
Zn Cu Cu Cu Zn Zn Zn Ag Cu Ag Ag Na Ag Zn Zn Ag Cu Cu, ×12, 32.67, +1.3
Na Cu Cu Ag Cu Cu Cu Zn Zn Zn Zn Zn Zn Ag Ag Ag Ag Cu, ×12, 32.58, +0.9
Ag Cu Ag Cu Cu Cu Cu Zn Zn Zn Zn Zn Zn Ag Na Ag Cu Ag, ×12, 32.58, +0.8
Ag Cu Cu Cu Ag Na Ag Zn Zn Zn Zn Zn Zn Ag Cu Ag Cu Cu, ×12, 32.69, +0.9
Ag Ag Ag Ag Cu Cu Ag Zn Zn Zn Zn Zn Zn Cu Na Cu Cu Cu, ×12, 32.54, +1.2
Na Cu Ag Cu Ag Cu Cu Zn Zn Zn Zn Zn Zn Ag Ag Cu Cu Ag, ×12, 32.61, +1.0
Na Ag Cu Ag Cu Ag Ag Zn Zn Zn Zn Zn Zn Cu Ag Cu Cu Cu, ×12, 32.60, +1.1
Na Cu Cu Cu Cu Ag Cu Zn Zn Zn Zn Zn Zn Ag Ag Ag Cu Ag, ×12, 32.61, +0.6
Zn Ag Cu Cu Zn Zn Zn Cu Na Ag Cu Cu Cu Zn Zn Ag Ag Ag, ×12, 32.54, +1.4
Cu Ag Na Ag Ag Ag Ag Zn Zn Zn Zn Zn Zn Cu Cu Cu Cu Cu, ×12, 32.50, +1.0
Zn Ag Cu Ag Zn Zn Zn Ag Ag Cu Ag Na Cu Zn Zn Cu Cu Cu, ×12, 32.60, +1.0
Cu Cu Ag Cu Na Cu Ag Zn Zn Zn Zn Zn Zn Ag Cu Ag Ag Cu, ×12, 32.55, +1.0
Zn Cu Ag Cu Zn Zn Zn Na Ag Ag Ag Cu Cu Zn Zn Cu Cu Ag, ×12, 32.61, +0.7
Cu Cu Ag Cu Ag Na Ag Zn Zn Zn Zn Zn Zn Cu Cu Ag Cu Ag, ×12, 32.58, +0.9
Cu Cu Cu Cu Ag Cu Na Zn Zn Zn Zn Zn Zn Ag Ag Ag Cu Ag, ×12, 32.59, +1.0
Na Cu Cu Ag Cu Cu Cu Zn Zn Zn Zn Zn Zn Ag Ag Cu Ag Ag, ×12, 32.56, +0.3
Zn Cu Cu Cu Zn Zn Zn Na Ag Ag Cu Ag Ag Zn Zn Ag Cu Cu, ×12, 32.67, +1.2
Zn Cu Ag Cu Zn Zn Zn Ag Cu Cu Ag Ag Na Zn Zn Cu Cu Ag, ×12, 32.60, +1.1
Zn Ag Cu Cu Zn Zn Zn Cu Ag Cu Na Ag Ag Zn Zn Cu Cu Ag, ×12, 32.61, +1.2
Cu Ag Cu Cu Na Ag Ag Zn Zn Zn Zn Zn Zn Cu Ag Cu Ag Cu, ×12, 32.60, +1.3
Zn Cu Ag Cu Zn Zn Zn Na Ag Ag Cu Cu Ag Zn Zn Ag Cu Cu, ×12, 32.60, +1.1
Zn Cu Ag Cu Zn Zn Zn Na Ag Ag Ag Cu Cu Zn Zn Cu Ag Cu, ×12, 32.61, +0.4
Zn Ag Cu Cu Zn Zn Zn Cu Ag Ag Cu Na Ag Zn Zn Ag Cu Cu, ×12, 32.59, +0.7
Zn Cu Cu Ag Zn Zn Zn Cu Na Ag Cu Ag Cu Zn Zn Ag Cu Ag, ×12, 32.56, +1.1
Ag Ag Cu Cu Cu Cu Cu Zn Zn Zn Zn Zn Zn Na Ag Ag Ag Cu, ×12, 32.57, +0.3
Zn Cu Cu Ag Zn Zn Zn Na Ag Ag Cu Cu Ag Zn Zn Ag Cu Cu, ×12, 32.60, +1.0
Cu Cu Cu Cu Ag Na Ag Zn Zn Zn Zn Zn Zn Ag Cu Cu Ag Ag, ×12, 32.62, +0.9
Ag Ag Ag Cu Ag Cu Cu Zn Zn Zn Zn Zn Zn Ag Na Cu Cu Cu, ×12, 32.59, +0.8
Ag Cu Cu Na Cu Ag Ag Zn Zn Zn Zn Zn Zn Cu Ag Cu Cu Ag, ×12, 32.57, +0.9
Zn Cu Cu Cu Zn Zn Zn Ag Na Ag Cu Cu Ag Zn Zn Cu Ag Ag, ×12, 32.60, +1.2
Ag Cu Cu Cu Ag Na Ag Zn Zn Zn Zn Zn Zn Cu Ag Ag Cu Cu, ×12, 32.69, +1.0
Zn Cu Cu Cu Zn Zn Zn Ag Ag Na Cu Ag Cu Zn Zn Cu Ag Ag, ×12, 32.60, +0.9
Ag Cu Cu Ag Ag Na Ag Zn Zn Zn Zn Zn Zn Ag Cu Cu Cu Cu, ×12, 32.69, +0.8
Na Ag Cu Cu Cu Cu Cu Zn Zn Zn Zn Zn Zn Ag Ag Ag Cu Ag, ×12, 32.58, +0.7
Zn Cu Ag Ag Zn Zn Zn Ag Cu Cu Ag Na Cu Zn Zn Cu Cu Ag, ×12, 32.54, +1.2
Zn Cu Cu Cu Zn Zn Zn Cu Cu Ag Ag Cu Na Zn Zn Ag Ag Ag, ×12, 32.54, +1.3
Na Cu Cu Cu Ag Cu Cu Zn Zn Zn Zn Zn Zn Ag Ag Cu Ag Ag, ×12, 32.59, +0.8
Ag Cu Cu Cu Ag Ag Ag Zn Zn Zn Zn Zn Zn Ag Cu Cu Na Cu, ×12, 32.58, +1.3
Zn Ag Cu Cu Zn Zn Zn Na Ag Ag Cu Cu Ag Zn Zn Ag Cu Cu, ×12, 32.62, +1.1
Zn Na Ag Cu Zn Zn Zn Ag Ag Ag Cu Cu Cu Zn Zn Ag Cu Cu, ×12, 32.56, +1.1
Zn Ag Cu Ag Zn Zn Zn Cu Ag Cu Ag Na Cu Zn Zn Cu Cu Ag, ×12, 32.54, +0.9
Zn Cu Cu Cu Zn Zn Zn Na Ag Ag Ag Ag Ag Zn Zn Cu Cu Cu, ×12, 32.81, +0.8
Zn Ag Ag Cu Zn Zn Zn Ag Cu Na Ag Cu Cu Zn Zn Cu Ag Cu, ×12, 32.55, +1.3
Zn Cu Cu Cu Zn Zn Zn Cu Ag Ag Ag Na Ag Zn Zn Cu Cu Ag, ×12, 32.70, +0.8
Na Cu Cu Ag Ag Ag Cu Zn Zn Zn Zn Zn Zn Ag Ag Cu Cu Cu, ×12, 32.70, +0.8
Zn Cu Cu Cu Zn Zn Zn Ag Ag Cu Ag Na Cu Zn Zn Cu Ag Ag, ×12, 32.60, +1.4
Cu Ag Cu Cu Ag Ag Na Zn Zn Zn Zn Zn Zn Ag Ag Cu Cu Cu, ×12, 32.67, +0.8
Cu Ag Cu Ag Ag Ag Na Zn Zn Zn Zn Zn Zn Ag Cu Cu Cu Cu, ×12, 32.59, +0.8
Zn Ag Cu Ag Zn Zn Zn Cu Na Ag Cu Ag Ag Zn Zn Cu Cu Cu, ×12, 32.59, +1.1
Zn Cu Ag Ag Zn Zn Zn Ag Cu Cu Na Ag Ag Zn Zn Cu Cu Cu, ×12, 32.59, +0.3
Zn Cu Cu Cu Zn Zn Zn Ag Cu Ag Na Ag Ag Zn Zn Ag Cu Cu, ×12, 32.69, +1.1
Zn Cu Cu Cu Zn Zn Zn Cu Ag Na Cu Ag Cu Zn Zn Ag Ag Ag, ×12, 32.53, +1.4
Zn Cu Ag Cu Zn Zn Zn Na Cu Ag Ag Cu Ag Zn Zn Cu Ag Cu, ×12, 32.59, +0.7
Na Cu Cu Cu Cu Ag Cu Zn Zn Zn Zn Zn Zn Ag Cu Ag Ag Ag, ×12, 32.55, +1.2
Zn Cu Cu Cu Zn Zn Zn Ag Na Cu Ag Ag Cu Zn Zn Ag Ag Cu, ×12, 32.63, +1.2
Cu Ag Cu Cu Ag Na Ag Zn Zn Zn Zn Zn Zn Cu Cu Ag Ag Cu, ×12, 32.56, +1.0
Na Cu Ag Cu Cu Ag Ag Zn Zn Zn Zn Zn Zn Ag Ag Cu Cu Cu, ×12, 32.69, +0.9
Na Cu Cu Cu Ag Cu Cu Zn Zn Zn Zn Zn Zn Ag Ag Ag Cu Ag, ×12, 32.61, +1.1
Zn Cu Cu Cu Zn Zn Zn Ag Ag Cu Na Ag Ag Zn Zn Ag Cu Cu, ×12, 32.68, +0.9
Zn Ag Cu Cu Zn Zn Zn Ag Ag Na Cu Ag Ag Zn Zn Cu Cu Cu, ×12, 32.68, +0.8
Na Cu Cu Cu Cu Cu Ag Zn Zn Zn Zn Zn Zn Ag Ag Ag Cu Ag, ×12, 32.60, +1.0
Zn Cu Cu Ag Zn Zn Zn Ag Cu Cu Na Ag Cu Zn Zn Ag Cu Ag, ×12, 32.57, +1.2
Zn Cu Cu Cu Zn Zn Zn Cu Ag Cu Ag Na Ag Zn Zn Ag Cu Ag, ×12, 32.61, +0.5
Zn Cu Cu Ag Zn Zn Zn Ag Ag Na Cu Cu Ag Zn Zn Cu Cu Ag, ×12, 32.65, +0.9
Ag Cu Cu Cu Ag Na Ag Zn Zn Zn Zn Zn Zn Cu Cu Ag Cu Ag, ×12, 32.62, +0.7

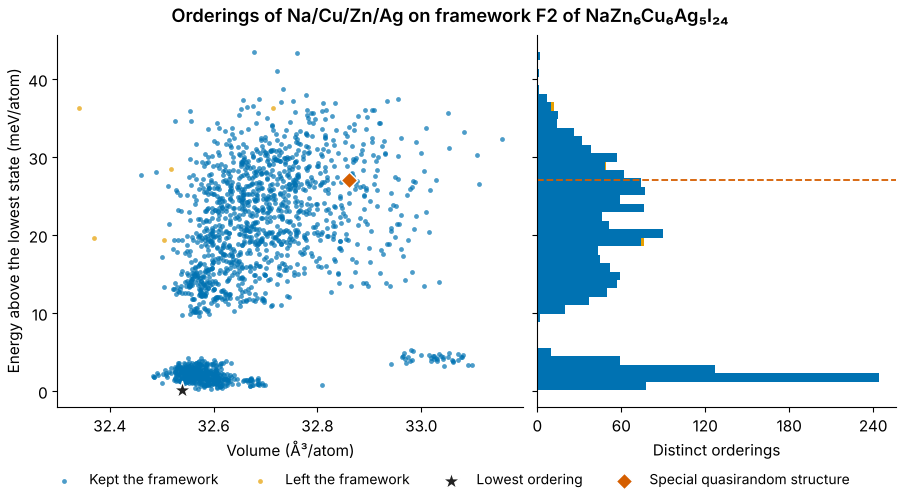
A sample of 1,748 orderings of Na/Cu/Zn/Ag in the 42-atom cell of framework F2, weighted towards low energies, lies from +0.1 to +43.5 meV/atom once relaxed. The special quasirandom structure lies at +27.0. In 5 the atoms left the framework.
